# The orderings of MnVFeCl8 on framework F2

The nominal charges in MnVFeCl8 are Mn +2, V +4, Fe +2 and Cl -1. This lists ways in which its elements can be arranged on one framework, each relaxed, atoms and cell together. These energies come from a learned interatomic potential, not from DFT, and are for static structures at zero pressure.

Framework F2 was taken from state S2. In its cell of 44 atoms, V, Mn and Fe share sites, which gives 34650 arrangements. With the shared sites taken as alike it has space group P-1, and 4 symmetry operations map the cell on itself. 914 distinct ones were relaxed. A lattice cluster expansion proposed most of them, by importance sampling, but every energy is the potential's own.

The mean cell, in Å and degrees: a 7.962, b 10.651, c 12.733, α 73.7, β 83.2, γ 98.7
Its other atoms, in fractional coordinates:
Cl 0.517 0.878 0.626
Cl 0.861 0.868 0.747
Cl 0.984 0.621 0.373
Cl 0.881 0.388 0.240
Cl 0.883 0.116 0.495
Cl 0.640 0.631 0.253
Cl 0.491 0.635 0.882
Cl 0.618 0.114 0.760
Cl 0.244 0.363 0.385
Cl 0.256 0.136 0.613
Cl 0.886 0.621 0.005
Cl 0.239 0.628 0.123
Cl 0.005 0.863 0.119
Cl 0.619 0.387 0.503
Cl 0.615 0.879 0.995
Cl 0.259 0.869 0.877
Cl 0.017 0.381 0.625
Cl 0.364 0.370 0.746
Cl 0.482 0.120 0.375
Cl 0.380 0.885 0.241
Cl 0.384 0.615 0.493
Cl 0.136 0.130 0.255
Cl 0.993 0.135 0.882
Cl 0.120 0.616 0.762
Cl 0.743 0.862 0.386
Cl 0.758 0.634 0.613
Cl 0.385 0.121 0.005
Cl 0.742 0.129 0.123
Cl 0.507 0.365 0.120
Cl 0.118 0.889 0.505
Cl 0.116 0.381 0.996
Cl 0.759 0.371 0.878
The shared sites:
1 0.928 0.625 0.198
2 0.572 0.876 0.801
3 0.695 0.125 0.931
4 0.818 0.876 0.559
5 0.804 0.374 0.070
6 0.682 0.624 0.442
7 0.428 0.125 0.199
8 0.073 0.374 0.802
9 0.195 0.625 0.930
10 0.318 0.375 0.559
11 0.305 0.875 0.070
12 0.182 0.126 0.440

Each line gives the elements on the shared sites in that order, the space group before relaxing if it isn't P1, the number of arrangements that symmetry makes the same as this one, the relaxed volume in Å³/atom, and the energy in meV per atom above the lowest state of MnVFeCl8 that the search found. These are the 100 lowest of the 914, in no order.

V V Mn Fe Mn V Mn V Mn Fe Fe Fe, ×4, 22.95, +7.9
Fe Fe Mn V Mn V V Fe Mn V Mn Fe, ×4, 22.87, +2.2
Fe Fe Mn V Mn Fe V V Mn Fe Mn V, ×4, 22.88, +1.3
V Mn V V Mn Fe V Fe Mn Fe Mn Fe, ×4, 22.93, +7.2
Fe Mn Mn Fe Mn Fe V V V Fe Mn V, ×4, 22.98, +7.7
Fe Mn Mn Fe Mn V V Fe V V Mn Fe, ×4, 22.95, +8.3
V V Mn Fe Mn Fe V Fe Mn V Mn Fe, ×4, 22.91, +0.9
Fe V Mn Fe V Fe Mn Fe Mn V Mn V, ×4, 22.93, +7.8
V Mn Fe V Mn Fe V Fe Mn V Mn Fe, ×4, 22.91, +7.5
V Mn V Fe Mn Fe Fe V Mn V Mn Fe, ×4, 22.96, +7.5
Fe V Mn V Mn Fe Fe V Mn Fe Mn V, ×4, 22.88, +1.3
Fe V Mn V Mn V Fe Fe Mn V Mn Fe, ×4, 22.87, +1.9
Fe V Mn V Fe V Mn Fe Mn V Mn Fe, ×4, 22.94, +8.0
Fe V Mn V Mn Fe Mn Fe Mn V V Fe, ×4, 22.94, +8.2
V Fe Mn Fe Mn V Fe V Mn Fe Mn V, ×4, 22.88, +1.4
Fe Mn V Fe Mn Fe V Fe Mn V Mn V, ×4, 22.95, +8.4
V Fe Mn Fe Mn Fe Mn V Mn V Fe V, ×4, 22.93, +7.4
V Fe Mn Fe Mn Fe V V Mn V Mn Fe, ×4, 22.89, +0.6
Fe Fe Mn Fe V Fe Mn V Mn V Mn V, ×4, 22.93, +8.4
V Mn Mn V Mn V Fe Fe Fe V Mn Fe, ×4, 22.91, +8.2
Mn V Mn Fe Mn Fe V V Mn Fe Fe V, ×4, 22.97, +8.2
V V Fe Fe Mn V V Mn Mn Fe Mn Fe, ×4, 22.97, +7.9
V V Mn Fe Fe Fe Mn V Mn V Mn Fe, ×4, 22.95, +8.2
Fe Fe Mn Fe Mn V V Mn V Fe Mn V, ×4, 22.92, +7.6
V V Mn Fe Mn V Fe Fe Mn Fe Mn V, ×4, 22.88, +1.4
Mn Fe Mn Fe Mn V V V Mn Fe V Fe, ×4, 22.96, +7.6
Fe Fe Mn Mn Mn V Fe V Mn V V Fe, ×4, 22.95, +8.4
V Fe Fe V Mn V V Mn Mn Fe Mn Fe, ×4, 22.95, +7.8
Fe V Mn V Mn V Fe Mn Fe V Mn Fe, ×4, 22.91, +8.4
Mn V Mn V Mn V Fe Fe Mn V Fe Fe, ×4, 22.91, +8.0
V V Mn V Mn V Mn Fe Mn Fe Fe Fe, ×4, 22.95, +8.5
Fe V Mn V Mn V Mn Fe Mn Fe Fe V, ×4, 22.91, +7.9
V Mn V Fe Mn Fe V V Mn Fe Mn Fe, ×4, 22.98, +7.9
Fe Fe Mn Fe Mn V Mn V Mn V Fe V, ×4, 22.90, +7.3
Fe Mn Mn V Mn Fe V V Fe V Mn Fe, ×4, 22.92, +8.0
Fe V Mn V Fe Fe Mn Fe Mn V Mn V, ×4, 22.90, +7.6
Fe V Mn V Mn Fe Mn V Mn Fe V Fe, ×4, 22.95, +7.5
Mn V Mn Fe Fe Fe V V Mn V Mn Fe, ×4, 22.95, +8.0
Fe Fe Mn V Mn Fe V Mn V V Mn Fe, ×4, 22.91, +7.4
V Fe Mn Fe Mn Fe Mn Fe Mn V V V, ×4, 22.93, +7.9
Fe Fe Mn V Mn V Mn V Mn Fe Fe V, ×4, 22.91, +7.7
V V Mn Fe Mn Fe V V Mn Fe Mn Fe, P-1, ×1, 22.91, 0.0
V Fe Mn V Mn V Mn V Mn Fe Fe Fe, ×4, 22.95, +8.3
Fe Mn Fe V Mn Fe V V Mn Fe Mn V, ×4, 22.92, +8.1
V V Mn Fe V Fe Mn V Mn Fe Mn Fe, ×4, 22.99, +8.2
V Fe Mn V Mn Fe V Fe Mn V Mn Fe, ×2, 22.88, +1.6
Fe Fe Mn V Mn V V V Mn Fe Mn Fe, ×2, 22.90, +1.4
Fe Fe V Fe Mn V V Mn Mn V Mn Fe, ×4, 22.94, +8.3
V Fe Mn V Mn Fe V Mn V Fe Mn Fe, ×4, 22.95, +7.8
V Mn Fe Fe Mn V Fe V Mn V Mn Fe, ×4, 22.95, +7.7
V Fe Mn Fe Fe Fe Mn V Mn V Mn V, ×4, 22.93, +8.4
Fe Mn V Fe Mn V Fe V Mn Fe Mn V, ×4, 22.94, +8.5
Fe Mn Mn V Mn V Fe Fe V Fe Mn V, ×4, 22.92, +8.4
Fe Mn Mn V Mn Fe Fe V V V Mn Fe, ×4, 22.93, +8.3
V Fe Mn Fe Mn Fe Fe V Mn V Mn V, ×4, 22.87, +1.3
V Fe Mn V Mn Fe Fe Mn Fe V Mn V, ×4, 22.91, +8.1
Mn V Mn Fe Mn V Fe Fe Mn V Fe V, ×4, 22.92, +8.2
V V Mn Fe Mn V Mn Fe Mn Fe Fe V, ×4, 22.91, +8.3
V V Mn Fe Mn Fe Mn V Mn V Fe Fe, ×4, 22.93, +8.0
Fe Mn Fe V Mn V V Fe Mn Fe Mn V, ×4, 22.90, +7.7
V Fe V Fe Mn Fe Mn Fe Mn V Mn V, ×4, 22.93, +8.3
V Mn Fe V Mn V V Fe Mn Fe Mn Fe, ×4, 22.90, +7.0
Fe Fe Mn V Mn V Mn V Mn V Fe Fe, ×4, 22.92, +7.8
Fe Mn V V Mn Fe V V Mn Fe Mn Fe, ×4, 22.93, +8.2
Fe V Mn Fe Mn V Mn Fe Mn V V Fe, ×4, 22.95, +8.5
Mn Fe Mn Fe V V Fe V Mn V Mn Fe, ×4, 22.92, +7.9
V V Mn V V Fe Fe Fe Mn Mn Mn Fe, ×4, 22.98, +8.4
Fe Fe Mn V Mn V Fe Fe Mn V Mn V, P-1, ×1, 22.87, +2.6
V Fe Mn V Mn Fe Fe V Mn Fe Mn V, ×2, 22.88, +1.6
Fe Mn Mn V Mn Fe V Fe V V Mn Fe, ×4, 22.93, +7.9
V Mn V Fe Mn V V Fe Mn Fe Mn Fe, ×4, 22.94, +7.5
V Fe Mn Fe Mn V Mn V Mn Fe Fe V, ×4, 22.93, +7.7
Fe Fe Mn V Mn V Fe Mn V V Mn Fe, ×4, 22.91, +8.3
V Mn Fe Fe Mn V V Fe Mn V Mn Fe, ×4, 22.92, +7.6
V Fe Mn Fe Mn Fe V Fe Mn V Mn V, ×4, 22.87, +1.2
V Fe Mn Fe Mn V V V Mn Fe Mn Fe, ×4, 22.90, +0.6
Fe V Mn V Mn V Mn Fe Mn V Fe Fe, ×4, 22.94, +8.2
V V V V Mn Fe Fe Mn Mn Fe Mn Fe, ×4, 22.98, +8.0
V Fe Mn Fe Mn Fe V V Mn Fe Mn V, ×4, 22.88, +0.6
Mn Fe Mn V V Fe V Fe Mn Fe Mn V, ×4, 22.96, +8.1
V V Mn Fe V Fe Fe Mn Mn V Mn Fe, ×4, 22.93, +8.2
Fe Mn V V Mn V Fe Fe Mn Fe Mn V, ×4, 22.91, +8.0
Fe Mn V V Mn Fe Fe V Mn V Mn Fe, ×4, 22.92, +8.0
V Mn V V Mn V Fe Fe Mn Fe Mn Fe, ×4, 22.91, +7.0
Fe Mn Mn Fe Mn V V Fe V Fe Mn V, ×4, 22.95, +7.9
V Mn Mn Fe Mn V V Fe V Fe Mn Fe, ×4, 22.96, +8.1
V Fe Mn V Mn Fe Mn V Mn V Fe Fe, ×4, 22.94, +8.0
Fe Mn V V Mn Fe V Fe Mn V Mn Fe, ×4, 22.91, +8.2
Fe Fe Mn V Mn V V Fe Mn Fe Mn V, ×4, 22.87, +1.9
Fe Fe Mn V V V Mn Fe Mn Fe Mn V, ×4, 22.93, +8.3
Fe Fe Mn Fe Mn V Fe V Mn V Mn V, ×4, 22.86, +1.9
V Fe Mn Fe Mn V Fe V Mn V Mn Fe, ×2, 22.88, +1.2
V V Mn V Fe V Mn Fe Mn Fe Mn Fe, ×4, 22.96, +8.0
Mn V Mn Fe Mn V Fe V Mn Fe Fe V, ×4, 22.92, +7.8
Fe Fe Mn V Mn V V Mn V Fe Mn Fe, ×4, 22.94, +7.9
V Fe Mn Fe Mn Fe Mn V Mn V V Fe, ×4, 22.96, +7.4
V V Mn V Mn V Fe Fe Mn Fe Mn Fe, ×2, 22.89, +1.1
Fe V Mn V Mn Fe Fe V Mn V Mn Fe, ×2, 22.87, +1.1
V Mn V Fe Mn V Fe Fe Mn V Mn Fe, ×4, 22.94, +7.4
V Mn V Fe Mn Fe Fe V Mn Fe Mn V, ×4, 22.96, +7.8

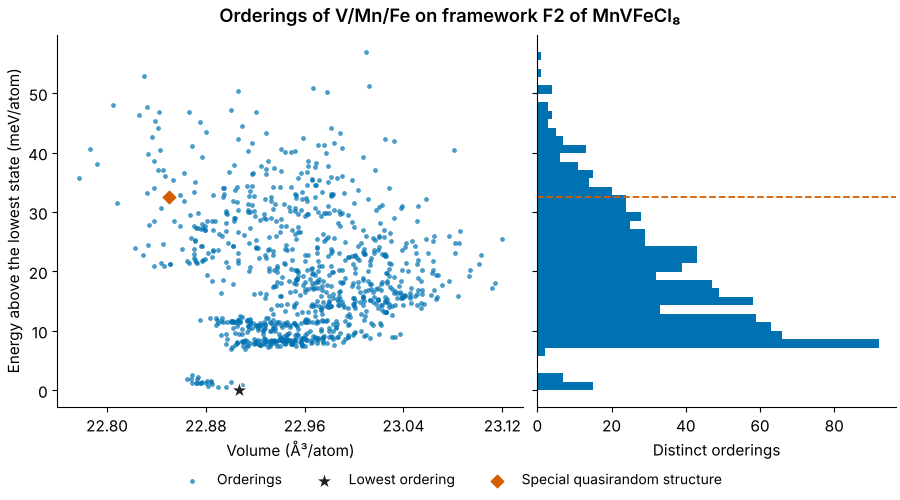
A sample of 914 orderings of V/Mn/Fe in the 44-atom cell of framework F2, weighted towards low energies, lies from 0.0 to +57.0 meV/atom once relaxed. The special quasirandom structure lies at +32.5.
